# Permittivity and Born charges: PtPb3Cl10, polymorph S6

The nominal charges in PtPb3Cl10 are Pt +4, Pb +2 and Cl -1.

## The electrons' response

A steady field polarises the electrons while the nuclei stay where they are. Density-functional perturbation theory gives that response, local fields included, here in r²SCAN in our DFT code, starting from a mesh of 3×3×2 k-points. The cell is the one that was relaxed for the vibrations, in r²SCAN+rVV10, and the axes are its Cartesian ones. The gap in this run is 2.04 eV.

It printed the following, with the sites numbered from 0 in the order Cl1, Cl2, Cl3, Cl4, Cl5, Cl6, Cl7, Cl8, Cl9, Cl10, Cl11, Cl12, Cl13, Cl14, Cl15, Cl16, Cl17, Cl18, Cl19, Cl20, Pt1, Pt2, Pb1, Pb2, Pb3, Pb4, Pb5, Pb6.

```
  ε∞ (high-frequency dielectric tensor):
        4.631102     0.000000    -0.041744
        0.000000     4.619675    -0.000000
       -0.041744    -0.000000     4.296957
  Born effective charges Z* (e; rows j = field, columns β = displacement):
    site 0:
        -0.65047   -0.34462   -0.32465
        -0.32021   -1.12079   -0.07339
        -0.19427   -0.10078   -1.35207
    site 1:
        -1.13956   -0.19995    0.12317
        -0.20064   -0.35017   -0.49338
         0.11441   -0.41640   -1.00266
    site 2:
        -2.11414   -0.15477   -0.27770
        -0.31142   -1.38924    0.49941
        -0.30266    0.52808   -1.68868
    site 3:
        -2.11414    0.15477   -0.27770
         0.31142   -1.38924   -0.49941
        -0.30266   -0.52808   -1.68868
    site 4:
        -0.78801    0.30528   -0.37140
         0.28836   -0.12161    0.15252
        -0.50516    0.22161   -1.14755
    site 5:
        -2.09274    0.02732    0.44522
         0.01241   -0.52712   -0.17439
         0.40360   -0.16175   -0.30528
    site 6:
        -1.13956    0.19995    0.12317
         0.20064   -0.35017    0.49338
         0.11441    0.41640   -1.00266
    site 7:
        -0.78801   -0.30528   -0.37140
        -0.28836   -0.12161   -0.15252
        -0.50516   -0.22161   -1.14755
    site 8:
        -0.83158    0.10837   -0.08061
         0.14652   -1.26774   -0.23906
        -0.17113   -0.13421   -0.54902
    site 9:
        -0.83158   -0.10837   -0.08061
        -0.14652   -1.26774    0.23906
        -0.17113    0.13421   -0.54902
    site 10:
        -0.26839   -0.36489   -0.26206
        -0.51254   -1.94381   -0.06132
        -0.07678    0.19879   -0.74850
    site 11:
        -0.26839    0.36489   -0.26206
         0.51254   -1.94381    0.06132
        -0.07678   -0.19879   -0.74850
    site 12:
        -1.65563   -0.36102   -0.07098
        -0.34259   -3.02100   -0.63670
        -0.13459   -0.66817   -0.75623
    site 13:
        -1.65563    0.36102   -0.07098
         0.34259   -3.02100    0.63670
        -0.13459    0.66817   -0.75623
    site 14:
        -0.65047    0.34462   -0.32465
         0.32021   -1.12079    0.07339
        -0.19427    0.10078   -1.35207
    site 15:
        -2.09274   -0.02732    0.44522
        -0.01241   -0.52712    0.17439
         0.40360    0.16175   -0.30528
    site 16:
        -2.02457    0.42448    0.69297
         0.32107   -1.21706    0.57935
         0.69662    0.75377   -2.17958
    site 17:
        -2.02457   -0.42448    0.69297
        -0.32107   -1.21706   -0.57935
         0.69662   -0.75377   -2.17958
    site 18:
        -1.63448   -0.20327    0.58116
        -0.32405   -1.53340   -0.91833
         0.53550   -0.93628   -2.02922
    site 19:
        -1.63448    0.20327    0.58116
         0.32405   -1.53340    0.91833
         0.53550    0.93628   -2.02922
    site 20:
         1.83837    0.28381    0.11013
        -0.24656    1.86234   -0.08985
        -0.07238    0.07244    1.51969
    site 21:
         1.83837   -0.28381    0.11013
         0.24656    1.86234    0.08985
        -0.07238   -0.07244    1.51969
    site 22:
         3.71200    0.20444    0.00868
         0.68047    3.63404   -0.10881
         0.37241   -0.37042    3.89513
    site 23:
         3.71200   -0.20444    0.00868
        -0.68047    3.63404    0.10881
         0.37241    0.37042    3.89513
    site 24:
         4.05292   -0.35163   -0.14671
        -0.52645    3.30637    0.33931
        -0.48237    0.00507    3.55110
    site 25:
         4.05292    0.35163   -0.14671
         0.52645    3.30637   -0.33931
        -0.48237   -0.00507    3.55110
    site 26:
         3.59628   -0.04644   -0.42720
        -0.37802    3.68920    0.42311
        -0.18322    0.19982    2.79288
    site 27:
         3.59628    0.04644   -0.42720
         0.37802    3.68920   -0.42311
        -0.18322   -0.19982    2.79288
  Z* charge neutrality: 1.760e-1 e pre-enforcement
  solved inside a basis spanned on kpoints, on 6×6×6 k-points, taken by the longest dipole's decay: ε∞ is read to err by 1.3e-2, Z* by 1.4e-1 e
```

From the change between its meshes, our DFT code puts the error of ε∞ at 0.013 and that of the charges at 0.14 e.

The principal values of the electronic permittivity ε∞ are 4.292, 4.620 and 4.636, with a mean of 4.516. Their square roots, 2.072, 2.149 and 2.153, are the refractive indices well below the gap and above the vibrations.

## Born charges

A Born charge Z*(αβ) is the dipole along α that appears for each Å that the atom moves along β, which is also the force along β in a field along α. The charges have to sum to zero over the cell. Our DFT code's raw ones missed that by 0.18 e, which it took off itself. The printed tensors come to the following in e, for one atom of each site:

| Site | Atoms | Mean | Principal values of the symmetric part |
| --- | --- | --- | --- |
| Cl1 | 2 | -1.041 | -1.54 -1.15 -0.44 |
| Cl2 | 2 | -0.831 | -1.24 -1.19 -0.07 |
| Cl3 | 2 | -1.731 | -2.26 -2.03 -0.90 |
| Cl5 | 2 | -0.686 | -1.52 -0.53 -0.01 |
| Cl6 | 2 | -0.975 | -2.19 -0.59 -0.14 |
| Cl9 | 2 | -0.883 | -1.33 -0.87 -0.44 |
| Cl11 | 2 | -0.987 | -2.05 -0.80 -0.11 |
| Cl13 | 2 | -1.811 | -3.28 -1.57 -0.58 |
| Cl17 | 2 | -1.807 | -2.85 -2.01 -0.57 |
| Cl19 | 2 | -1.732 | -2.82 -1.84 -0.54 |
| Pt1 | 2 | 1.740 | 1.52 1.83 1.87 |
| Pb1 | 2 | 3.747 | 3.11 4.01 4.12 |
| Pb3 | 2 | 3.637 | 3.10 3.40 4.41 |
| Pb5 | 2 | 3.359 | 2.64 3.43 4.01 |

The mean Born charges are -1.25 on Cl (nominally -1), +1.74 on Pt (nominally +4) and +3.58 on Pb (nominally +2). A Born charge differs from the ion's own charge because electrons shift along the bonds as their lengths change. The nominal charges are only those assumed for the formula, and needn't be the ions' own.

## The lattice's part

In a slow field the ions move too, along the modes that were calculated for the vibrations at Γ. A mode with the mass-weighted eigenvector e has the dipole p(α) = Σ Z*(αβ) e(β)/√m, summed over the atoms, and adds 4π(e²/4πε₀) p(α) p(β)/(V ω²) to the permittivity, where e²/4πε₀ = 14.400 eV Å.

For the mode that adds most, at 55 cm⁻¹ (A′), |p|² is 0.15293 e²/amu, ω² is 0.01103 eV/Å²/amu and V is 744.50 Å³. So it adds 4π × 14.400 × 0.15293/(744.50 × 0.01103) = 3.369 to the trace, or 1.123 to the mean. All the real modes that carry a dipole follow.

| cm⁻¹ | Symmetry | Dipole p (e/√amu) | Δε xx | yy | zz | yz | xz | xy | Mean |
| --- | --- | --- | --- | --- | --- | --- | --- | --- | --- |
| 29.9 | A′ | -0.1547 0.0000 -0.0009 | 1.765 | 0.000 | 0.000 | 0.000 | 0.010 | 0.000 | 0.588 |
| 30.1 | A″ | 0.0000 -0.0539 0.0000 | 0.000 | 0.212 | 0.000 | 0.000 | 0.000 | 0.000 | 0.071 |
| 30.6 | A′ | 0.1433 0.0000 -0.1416 | 1.448 | 0.000 | 1.412 | 0.000 | -1.430 | 0.000 | 0.953 |
| 32.3 | A″ | 0.0000 -0.0381 0.0000 | 0.000 | 0.092 | 0.000 | 0.000 | 0.000 | 0.000 | 0.031 |
| 34.2 | A″ | 0.0000 -0.0307 0.0000 | 0.000 | 0.053 | 0.000 | 0.000 | 0.000 | 0.000 | 0.018 |
| 34.4 | A′ | 0.1016 0.0000 -0.0609 | 0.578 | 0.000 | 0.208 | 0.000 | -0.347 | 0.000 | 0.262 |
| 37.1 | A′ | -0.0837 0.0000 -0.0763 | 0.336 | 0.000 | 0.279 | 0.000 | 0.306 | 0.000 | 0.205 |
| 38.2 | A″ | 0.0000 -0.2094 0.0000 | 0.000 | 1.986 | 0.000 | 0.000 | 0.000 | 0.000 | 0.662 |
| 38.7 | A′ | 0.1159 0.0000 -0.1705 | 0.593 | 0.000 | 1.284 | 0.000 | -0.873 | 0.000 | 0.626 |
| 44.0 | A″ | 0.0000 -0.0077 0.0000 | 0.000 | 0.002 | 0.000 | 0.000 | 0.000 | 0.000 | 0.001 |
| 46.4 | A″ | 0.0000 -0.0332 0.0000 | 0.000 | 0.034 | 0.000 | 0.000 | 0.000 | 0.000 | 0.011 |
| 48.6 | A′ | -0.0790 0.0000 0.2970 | 0.175 | 0.000 | 2.470 | 0.000 | -0.657 | 0.000 | 0.881 |
| 51.8 | A′ | -0.3359 0.0000 -0.0847 | 2.779 | 0.000 | 0.177 | 0.000 | 0.701 | 0.000 | 0.985 |
| 53.5 | A″ | 0.0000 0.2981 0.0000 | 0.000 | 2.055 | 0.000 | 0.000 | 0.000 | 0.000 | 0.685 |
| 54.8 | A′ | 0.2523 0.0000 0.2988 | 1.402 | 0.000 | 1.967 | 0.000 | 1.661 | 0.000 | 1.123 |
| 55.2 | A″ | 0.0000 0.1424 0.0000 | 0.000 | 0.440 | 0.000 | 0.000 | 0.000 | 0.000 | 0.147 |
| 59.9 | A′ | 0.2713 0.0000 -0.0854 | 1.356 | 0.000 | 0.134 | 0.000 | -0.427 | 0.000 | 0.497 |
| 62.7 | A″ | 0.0000 0.1415 0.0000 | 0.000 | 0.337 | 0.000 | 0.000 | 0.000 | 0.000 | 0.112 |
| 63.7 | A″ | 0.0000 -0.3911 0.0000 | 0.000 | 2.494 | 0.000 | 0.000 | 0.000 | 0.000 | 0.831 |
| 64.5 | A′ | -0.1629 0.0000 0.1085 | 0.421 | 0.000 | 0.187 | 0.000 | -0.281 | 0.000 | 0.203 |
| 69.4 | A″ | 0.0000 -0.1057 0.0000 | 0.000 | 0.153 | 0.000 | 0.000 | 0.000 | 0.000 | 0.051 |
| 70.8 | A′ | 0.1362 0.0000 0.3040 | 0.245 | 0.000 | 1.219 | 0.000 | 0.546 | 0.000 | 0.488 |
| 79.4 | A′ | -0.0544 0.0000 0.0128 | 0.031 | 0.000 | 0.002 | 0.000 | -0.007 | 0.000 | 0.011 |
| 80.2 | A″ | 0.0000 0.0420 0.0000 | 0.000 | 0.018 | 0.000 | 0.000 | 0.000 | 0.000 | 0.006 |
| 80.5 | A′ | 0.0483 0.0000 0.0758 | 0.024 | 0.000 | 0.059 | 0.000 | 0.037 | 0.000 | 0.027 |
| 84.7 | A″ | 0.0000 0.1167 0.0000 | 0.000 | 0.125 | 0.000 | 0.000 | 0.000 | 0.000 | 0.042 |
| 92.9 | A′ | 0.0400 0.0000 0.0468 | 0.012 | 0.000 | 0.017 | 0.000 | 0.014 | 0.000 | 0.010 |
| 94.1 | A″ | 0.0000 0.1324 0.0000 | 0.000 | 0.131 | 0.000 | 0.000 | 0.000 | 0.000 | 0.044 |
| 95.2 | A′ | -0.5619 0.0000 -0.0527 | 2.304 | 0.000 | 0.020 | 0.000 | 0.216 | 0.000 | 0.775 |
| 96.0 | A″ | 0.0000 -0.1705 0.0000 | 0.000 | 0.208 | 0.000 | 0.000 | 0.000 | 0.000 | 0.069 |
| 101.1 | A″ | 0.0000 -0.0435 0.0000 | 0.000 | 0.012 | 0.000 | 0.000 | 0.000 | 0.000 | 0.004 |
| 105.1 | A′ | -0.3232 0.0000 -0.0852 | 0.625 | 0.000 | 0.043 | 0.000 | 0.165 | 0.000 | 0.223 |
| 106.8 | A″ | 0.0000 -0.2172 0.0000 | 0.000 | 0.273 | 0.000 | 0.000 | 0.000 | 0.000 | 0.091 |
| 113.3 | A″ | 0.0000 -0.1316 0.0000 | 0.000 | 0.089 | 0.000 | 0.000 | 0.000 | 0.000 | 0.030 |
| 113.8 | A′ | -0.3358 0.0000 0.0671 | 0.575 | 0.000 | 0.023 | 0.000 | -0.115 | 0.000 | 0.199 |
| 123.7 | A″ | 0.0000 -0.4204 0.0000 | 0.000 | 0.764 | 0.000 | 0.000 | 0.000 | 0.000 | 0.255 |
| 124.8 | A′ | 0.1168 0.0000 -0.0699 | 0.058 | 0.000 | 0.021 | 0.000 | -0.035 | 0.000 | 0.026 |
| 131.2 | A′ | 0.1319 0.0000 -0.2896 | 0.067 | 0.000 | 0.322 | 0.000 | -0.147 | 0.000 | 0.130 |
| 131.2 | A″ | 0.0000 0.0748 0.0000 | 0.000 | 0.021 | 0.000 | 0.000 | 0.000 | 0.000 | 0.007 |
| 135.4 | A′ | -0.4875 0.0000 0.2430 | 0.857 | 0.000 | 0.213 | 0.000 | -0.427 | 0.000 | 0.357 |
| 141.8 | A″ | 0.0000 0.0020 0.0000 | 0.000 | 0.000 | 0.000 | 0.000 | 0.000 | 0.000 | 0.000 |
| 143.5 | A′ | -0.3001 0.0000 0.2745 | 0.289 | 0.000 | 0.242 | 0.000 | -0.264 | 0.000 | 0.177 |
| 145.3 | A″ | 0.0000 0.1174 0.0000 | 0.000 | 0.043 | 0.000 | 0.000 | 0.000 | 0.000 | 0.014 |
| 148.8 | A′ | 0.1992 0.0000 0.3110 | 0.118 | 0.000 | 0.289 | 0.000 | 0.185 | 0.000 | 0.136 |
| 149.5 | A″ | 0.0000 -0.0662 0.0000 | 0.000 | 0.013 | 0.000 | 0.000 | 0.000 | 0.000 | 0.004 |
| 152.1 | A′ | -0.1293 0.0000 0.0189 | 0.048 | 0.000 | 0.001 | 0.000 | -0.007 | 0.000 | 0.016 |
| 154.3 | A″ | 0.0000 0.0076 0.0000 | 0.000 | 0.000 | 0.000 | 0.000 | 0.000 | 0.000 | 0.000 |
| 156.2 | A′ | 0.0243 0.0000 -0.4823 | 0.002 | 0.000 | 0.630 | 0.000 | -0.032 | 0.000 | 0.210 |
| 160.0 | A′ | 0.0746 0.0000 -0.2013 | 0.014 | 0.000 | 0.105 | 0.000 | -0.039 | 0.000 | 0.040 |
| 160.7 | A″ | 0.0000 0.3242 0.0000 | 0.000 | 0.269 | 0.000 | 0.000 | 0.000 | 0.000 | 0.090 |
| 163.3 | A″ | 0.0000 0.3543 0.0000 | 0.000 | 0.311 | 0.000 | 0.000 | 0.000 | 0.000 | 0.104 |
| 169.5 | A′ | -0.2233 0.0000 0.4440 | 0.115 | 0.000 | 0.454 | 0.000 | -0.228 | 0.000 | 0.189 |
| 173.0 | A′ | -0.0378 0.0000 -0.2280 | 0.003 | 0.000 | 0.115 | 0.000 | 0.019 | 0.000 | 0.039 |
| 173.6 | A″ | 0.0000 0.4752 0.0000 | 0.000 | 0.495 | 0.000 | 0.000 | 0.000 | 0.000 | 0.165 |
| 178.2 | A″ | 0.0000 -0.0215 0.0000 | 0.000 | 0.001 | 0.000 | 0.000 | 0.000 | 0.000 | 0.000 |
| 178.2 | A′ | 0.0192 0.0000 -0.2301 | 0.001 | 0.000 | 0.110 | 0.000 | -0.009 | 0.000 | 0.037 |
| 182.7 | A″ | 0.0000 0.3967 0.0000 | 0.000 | 0.311 | 0.000 | 0.000 | 0.000 | 0.000 | 0.104 |
| 185.1 | A″ | 0.0000 0.2624 0.0000 | 0.000 | 0.133 | 0.000 | 0.000 | 0.000 | 0.000 | 0.044 |
| 187.0 | A′ | 0.2547 0.0000 0.0874 | 0.123 | 0.000 | 0.014 | 0.000 | 0.042 | 0.000 | 0.046 |
| 188.6 | A′ | 0.0876 0.0000 0.2301 | 0.014 | 0.000 | 0.098 | 0.000 | 0.037 | 0.000 | 0.038 |
| 192.1 | A′ | 0.0666 0.0000 0.0944 | 0.008 | 0.000 | 0.016 | 0.000 | 0.011 | 0.000 | 0.008 |
| 196.1 | A″ | 0.0000 -0.2131 0.0000 | 0.000 | 0.078 | 0.000 | 0.000 | 0.000 | 0.000 | 0.026 |
| 201.7 | A′ | -0.0325 0.0000 0.0120 | 0.002 | 0.000 | 0.000 | 0.000 | -0.001 | 0.000 | 0.001 |
| 202.8 | A″ | 0.0000 0.2403 0.0000 | 0.000 | 0.093 | 0.000 | 0.000 | 0.000 | 0.000 | 0.031 |
| 203.0 | A″ | 0.0000 0.1499 0.0000 | 0.000 | 0.036 | 0.000 | 0.000 | 0.000 | 0.000 | 0.012 |
| 217.6 | A′ | 0.1094 0.0000 0.1314 | 0.017 | 0.000 | 0.024 | 0.000 | 0.020 | 0.000 | 0.014 |
| 220.9 | A′ | 0.0161 0.0000 0.0616 | 0.000 | 0.000 | 0.005 | 0.000 | 0.001 | 0.000 | 0.002 |
| 225.7 | A″ | 0.0000 0.1165 0.0000 | 0.000 | 0.018 | 0.000 | 0.000 | 0.000 | 0.000 | 0.006 |
| 237.8 | A″ | 0.0000 -0.2846 0.0000 | 0.000 | 0.095 | 0.000 | 0.000 | 0.000 | 0.000 | 0.032 |
| 299.5 | A′ | 0.0785 0.0000 -0.2899 | 0.005 | 0.000 | 0.062 | 0.000 | -0.017 | 0.000 | 0.022 |
| 300.9 | A″ | 0.0000 -0.0257 0.0000 | 0.000 | 0.000 | 0.000 | 0.000 | 0.000 | 0.000 | 0.000 |
| 309.5 | A′ | -0.2298 0.0000 -0.0301 | 0.036 | 0.000 | 0.001 | 0.000 | 0.005 | 0.000 | 0.012 |
| 310.4 | A″ | 0.0000 0.2126 0.0000 | 0.000 | 0.031 | 0.000 | 0.000 | 0.000 | 0.000 | 0.010 |
| 316.4 | A″ | 0.0000 0.3012 0.0000 | 0.000 | 0.060 | 0.000 | 0.000 | 0.000 | 0.000 | 0.020 |
| 317.8 | A′ | -0.4246 0.0000 -0.1030 | 0.118 | 0.000 | 0.007 | 0.000 | 0.029 | 0.000 | 0.042 |
| 329.5 | A′ | -0.1441 0.0000 -0.0808 | 0.013 | 0.000 | 0.004 | 0.000 | 0.007 | 0.000 | 0.006 |
| 330.2 | A″ | 0.0000 -0.3383 0.0000 | 0.000 | 0.069 | 0.000 | 0.000 | 0.000 | 0.000 | 0.023 |
| 332.6 | A′ | 0.1881 0.0000 -0.2788 | 0.021 | 0.000 | 0.046 | 0.000 | -0.031 | 0.000 | 0.023 |
| 336.5 | A″ | 0.0000 -0.0028 0.0000 | 0.000 | 0.000 | 0.000 | 0.000 | 0.000 | 0.000 | 0.000 |
| 342.2 | A″ | 0.0000 0.0005 0.0000 | 0.000 | 0.000 | 0.000 | 0.000 | 0.000 | 0.000 | 0.000 |
| 346.7 | A′ | 0.1263 0.0000 0.1713 | 0.009 | 0.000 | 0.016 | 0.000 | 0.012 | 0.000 | 0.008 |

With ε∞, the static permittivity is:

```
21.237   0.000  -1.389
 0.000  16.177   0.000
-1.389   0.000  16.591
```

Its principal values are 16.18, 16.21 and 21.62, with a mean of 18.00, of which the lattice gives 75%. It is the value at fixed cell shape, harmonic and at 0 K.

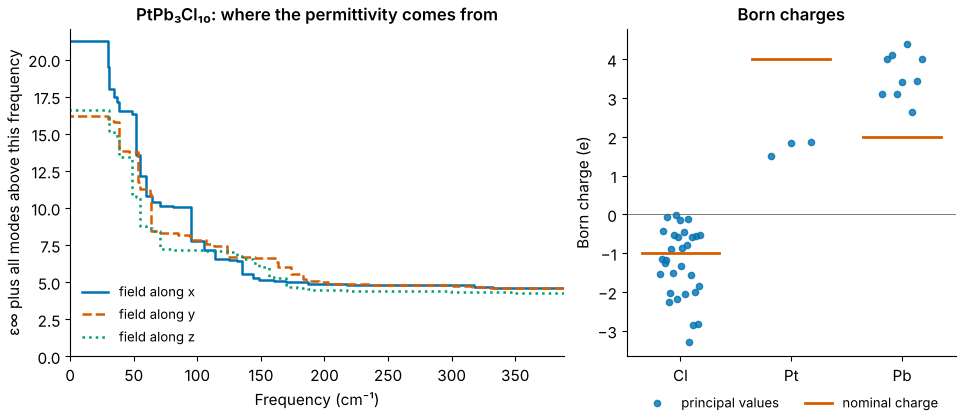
Left: the diagonal entries of the permittivity of polymorph S6 of PtPb3Cl10, as ε∞ plus what each real polar mode adds, summed from the highest mode down, so that they reach the static values at zero frequency. Right: the three principal values of the Born charge of each site, by element.

## Longitudinal modes

A long longitudinal wave of polarisation carries its own field, which stiffens it. For a wave along the unit vector q, the dynamical matrix gains 4π(e²/4πε₀) (q·p)(q·p)′/(V q·ε∞·q) between any two polar modes. The table has the polar modes' frequencies in cm⁻¹, in order, without that field and for waves along each axis. A row needn't be one mode throughout, since the field mixes them.

| No field | q along x | q along y | q along z |
| --- | --- | --- | --- |
| 29.9 | 30.1 | 29.9 | 29.9 |
| 30.1 | 30.3 | 30.3 | 30.1 |
| 30.6 | 32.0 | 30.6 | 31.6 |
| 32.3 | 32.3 | 32.3 | 32.3 |
| 34.2 | 34.2 | 34.2 | 34.2 |
| 34.4 | 34.9 | 34.4 | 34.5 |
| 37.1 | 37.4 | 37.1 | 37.3 |
| 38.2 | 38.2 | 38.7 | 38.2 |
| 38.7 | 39.4 | 40.2 | 40.1 |
| 44.0 | 44.0 | 44.0 | 44.0 |
| 46.4 | 46.4 | 46.4 | 46.4 |
| 48.6 | 48.7 | 48.6 | 50.8 |
| 51.8 | 53.4 | 51.8 | 52.1 |
| 53.5 | 53.5 | 54.7 | 53.5 |
| 54.8 | 55.2 | 54.8 | 55.2 |
| 55.2 | 57.2 | 56.9 | 59.2 |
| 59.9 | 62.7 | 59.9 | 61.8 |
| 62.7 | 63.1 | 62.8 | 62.7 |
| 63.7 | 63.7 | 64.5 | 63.7 |
| 64.5 | 67.8 | 68.9 | 65.4 |
| 69.4 | 69.4 | 70.8 | 69.4 |
| 70.8 | 72.6 | 75.8 | 78.9 |
| 79.4 | 79.6 | 79.4 | 79.5 |
| 80.2 | 80.2 | 80.4 | 80.2 |
| 80.5 | 80.6 | 80.5 | 82.7 |
| 84.7 | 84.7 | 85.6 | 84.7 |
| 92.9 | 92.9 | 92.9 | 93.1 |
| 94.1 | 94.1 | 94.6 | 94.1 |
| 95.2 | 96.0 | 95.2 | 95.4 |
| 96.0 | 101.1 | 97.7 | 96.0 |
| 101.1 | 101.4 | 101.2 | 101.1 |
| 105.1 | 106.8 | 105.1 | 105.4 |
| 106.8 | 109.5 | 108.6 | 106.8 |
| 113.3 | 113.3 | 113.8 | 113.3 |
| 113.8 | 120.8 | 114.0 | 114.0 |
| 123.7 | 123.7 | 124.8 | 123.7 |
| 124.8 | 125.5 | 130.0 | 124.9 |
| 131.2 | 131.2 | 131.2 | 131.2 |
| 131.2 | 131.5 | 132.3 | 132.6 |
| 135.4 | 141.1 | 135.4 | 137.0 |
| 141.8 | 141.8 | 141.8 | 141.8 |
| 143.5 | 145.3 | 143.5 | 144.8 |
| 145.3 | 147.7 | 145.7 | 145.3 |
| 148.8 | 149.5 | 148.8 | 149.5 |
| 149.5 | 151.6 | 149.7 | 150.6 |
| 152.1 | 154.3 | 152.1 | 152.1 |
| 154.3 | 156.2 | 154.3 | 154.3 |
| 156.2 | 159.4 | 156.2 | 159.3 |
| 160.0 | 160.7 | 160.0 | 160.7 |
| 160.7 | 163.3 | 161.6 | 163.3 |
| 163.3 | 163.9 | 166.4 | 163.5 |
| 169.5 | 172.8 | 169.5 | 172.2 |
| 173.0 | 173.6 | 173.0 | 173.6 |
| 173.6 | 176.8 | 178.0 | 176.9 |
| 178.2 | 178.2 | 178.2 | 178.2 |
| 178.2 | 178.3 | 178.3 | 182.7 |
| 182.7 | 182.7 | 184.4 | 185.1 |
| 185.1 | 185.1 | 187.0 | 185.4 |
| 187.0 | 188.4 | 188.6 | 187.3 |
| 188.6 | 191.7 | 192.1 | 191.8 |
| 192.1 | 196.1 | 193.1 | 196.1 |
| 196.1 | 197.3 | 199.3 | 201.6 |
| 201.7 | 201.9 | 201.7 | 202.8 |
| 202.8 | 202.8 | 202.9 | 203.0 |
| 203.0 | 203.0 | 214.6 | 206.2 |
| 217.6 | 218.6 | 217.6 | 219.4 |
| 220.9 | 220.9 | 220.9 | 221.8 |
| 225.7 | 225.7 | 226.6 | 225.7 |
| 237.8 | 237.8 | 243.3 | 237.8 |
| 299.5 | 299.7 | 299.5 | 300.9 |
| 300.9 | 300.9 | 300.9 | 302.2 |
| 309.5 | 310.4 | 309.5 | 309.5 |
| 310.4 | 310.4 | 311.2 | 310.4 |
| 316.4 | 316.4 | 317.8 | 316.4 |
| 317.8 | 322.7 | 318.9 | 318.1 |
| 329.5 | 330.2 | 329.5 | 329.7 |
| 330.2 | 330.2 | 332.6 | 330.2 |
| 332.6 | 334.4 | 334.4 | 335.1 |
| 336.5 | 336.5 | 336.5 | 336.5 |
| 342.2 | 342.2 | 342.2 | 342.2 |
| 346.7 | 347.3 | 346.7 | 347.7 |

The Lyddane–Sachs–Teller relation checks the bookkeeping: the product of the squared frequencies with the field, over that without it, has to equal ε(0)/ε∞ along q. Along x the product is 4.586, and 21.237/4.631 = 4.586. Along y the product is 3.502, and 16.177/4.620 = 3.502. Along z the product is 3.861, and 16.591/4.297 = 3.861.

Over all directions the highest polar vibration reaches 348 cm⁻¹, against 347 without the field.

## Error bars

The mean of ε∞ is 4.52 ± 0.02. Worked out again, it changes by 0.013 with ε∞ raised by the program's estimate of its error.

The mean static permittivity is 18.00 ± 0.95. Worked out again, it changes by 0.036 with every frequency raised by 0.04%, as the tests moved the first frozen mode, with its noise added in quadrature; by 0.948 with the Born charges raised by the program's estimate of their error; by 0.013 with ε∞ raised by the program's estimate of its error. In quadrature those give 0.949.

The error bars are numerical, and rounded up. They leave out the functional's own error, which is usually the larger, and all effects of temperature.

```
Our DFT code, r²SCAN, ε∞ and the Born charges: 28 atoms (Cc at rest), 3×3×2 k-points, 500 eV, 150 s on one NVIDIA GB200 GPU
```

## Limits

The static value is harmonic, at 0 K and fixed cell shape, and leaves out any conduction by ions or electrons.
